# The electronic properties of each polymorph of KSe5Br3N4O3

The nominal charges in KSe5Br3N4O3 are K +1, Se +4, Br -1, N -3 and O -2. A search with a learned interatomic potential found its low states, of which a few were chosen to stand for the rest. The states were relaxed in DFT (VASP 6.6.1, r²SCAN+rVV10, PAW, a cutoff of 600 eV, no spin-orbit coupling and no U), keeping their symmetry. They were picked by the potential's energies, as the lowest states of the close polymorphs and of some unlike ones, with samples of the orderings, so some low states are left out. The relaxations used a coarser k-mesh than the final energies and bands. A structure is given by its space group, its conventional cell in Å and degrees, and one atom of each site, with its Wyckoff position and fractional coordinates. Wave vectors and meshes refer to the primitive cell that was calculated, which isn't always the one printed. An atom's neighbours are those within 1.2 times the distance of its nearest, with each distance scaled by the two atoms' covalent radii, and any within the sum of those radii.

The states, with their space group (at a looser tolerance than in the listed structures), their energy in meV per atom above the lowest in DFT and in the learned potential, their volume in Å³/atom, and their r²SCAN+rVV10 gap in eV:
S2 (an ordered state), P1: 0.0, +0.1, 25.53, 1.95 (3.68 in the hybrid)
S1 (an ordered state), P1: +0.3, 0.0, 24.75, 2.02 (3.77 in the hybrid)
S5 (an ordered state), P1: +0.8, +1.3, 25.06, 1.73 (3.50 in the hybrid)
S6 (an ordered state), P1: +1.3, +1.5, 24.71, 2.03 (3.79 in the hybrid)
S4 (an ordered state), P1: +1.8, +1.0, 25.24, 1.53 (3.25 in the hybrid)
F1-1 (one ordering of polymorph F1), P1: +1.8, +1.6, 25.47, 1.83 (3.57 in the hybrid)
S3 (an ordered state), P1: +1.9, +0.3, 25.73, 1.71 (3.41 in the hybrid)
S7 (an ordered state), P1: +2.2, +1.6, 25.05, 1.92 (3.66 in the hybrid)
S44 (an ordered state), P1: +2.8, +5.7, 25.64, 1.40 (3.10 in the hybrid)
S20 (an ordered state), P1: +2.8, +2.0, 25.55, 1.74 (3.52 in the hybrid)
S68 (an ordered state), P1: +3.9, +6.7, 25.70, 1.40 (3.10 in the hybrid)
S46 (an ordered state), P1: +7.0, +5.7, 25.94, 1.59 (3.32 in the hybrid)
S1468 (an ordered state), P1: +18.6, +25.1, 26.07, 1.95 (3.59 in the hybrid)
F1-SQS (a special quasirandom structure of polymorph F1), P1: +23.5, +32.4, 24.54, 1.67 (3.45 in the hybrid)
The hybrid's share of exact exchange is 1/ε∞. For S1, S20, S1468, F1-SQS, F1-1, S4, S44, S68, S3, S46, S5, S6 and S7 it was taken from another low structure's ε∞. Any other ordering takes its framework's.

The polymorphs in DFT, with the static energy of the lowest state calculated for each, in meV per atom above the lowest of all and then against the competing mixture:
S2: 0.0, +59.2
S1: +0.3, +59.5
S5: +0.8, +60.0
S6: +1.3, +60.5
S4: +1.8, +61.0
F1: +1.8, +61.0
S3: +1.9, +61.0
S7: +2.2, +61.4
S44: +2.8, +62.0
S20: +2.8, +62.0
S68: +3.9, +63.0
S46: +7.0, +66.2
S1468: +18.6, +77.8
Of the potential's leading polymorphs, S11 and S16 have no DFT result.
In static DFT KSe5Br3N4O3 lies 59.2 meV/atom above K2SeBr6, SeO2, Se and N2, which are DFT's lowest mixture of the solids that the potential put in a mixture at any temperature. With the potential's free energies shifted by DFT, the lowest polymorph with DFT and its free energy above the products in meV per atom are S2 at +61.8 at 100 K, S44 at +82.0 at 300 K, S44 at +94.9 at 450 K, S44 at +113.5 at 600 K and S68 at +210.3 at 900 K. On that basis, at 100, 300 and 450 K KSe5Br3N4O3 is unstable, and would split into K2SeBr6, Se, SeO2 and N2 gas; at 600 K it is unstable, and would split into KBr, Se, SeO2, N2 gas and Se2Br2 gas; at 900 K it is unstable, and would split into KBr, N2 gas, Se8 gas, Se2Br2 gas and SeO2 gas.

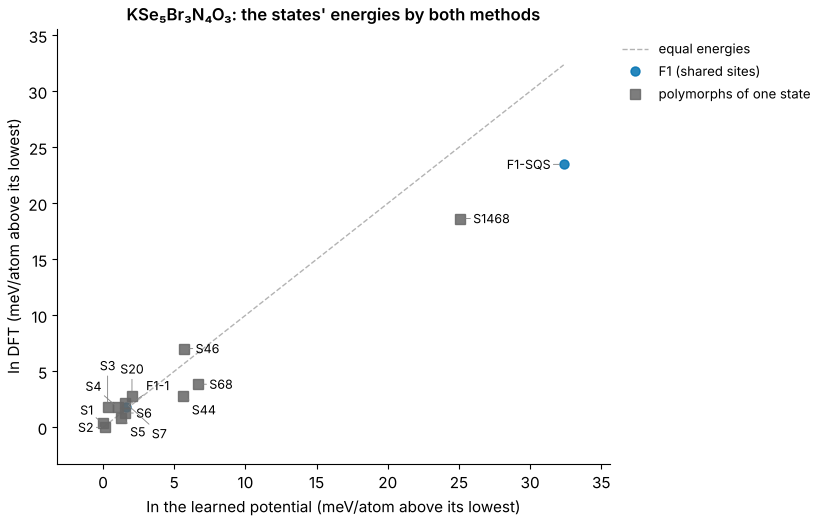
The static energies of the 14 states relaxed in r²SCAN+rVV10 against the learned potential's, by polymorph. DFT puts S2 lowest, and the potential's lowest of these, S1, 0.3 meV/atom above it. After a common shift the two differ by 3.0 meV/atom, as a root mean square.

## Each polymorph's properties

The polymorphs' properties are for static structures, with no thermal expansion and no shift of the gap by vibrations.

Polymorph S2, which is taken as one ordered structure:
volume: 25.53 Å³/atom
r²SCAN+rVV10 gap: 1.948 eV
r²SCAN+rVV10 direct gap: 1.948 eV
gap in the hybrid: 3.679 eV
mean inverse hole mass: 0.31 per electron mass
mean inverse electron mass: 0.17 per electron mass
framework's ε∞: 3.65

Polymorph S1, which is taken as one ordered structure:
volume: 24.75 Å³/atom
r²SCAN+rVV10 gap: 2.020 eV
r²SCAN+rVV10 direct gap: 2.024 eV
gap in the hybrid: 3.770 eV
mean inverse hole mass: 0.12 per electron mass
mean inverse electron mass: 0.64 per electron mass

Polymorph S5, which is taken as one ordered structure:
volume: 25.06 Å³/atom
r²SCAN+rVV10 gap: 1.725 eV
r²SCAN+rVV10 direct gap: 1.726 eV
gap in the hybrid: 3.500 eV
mean inverse hole mass: 0.45 per electron mass
mean inverse electron mass: 0.42 per electron mass

Polymorph S6, which is taken as one ordered structure:
volume: 24.71 Å³/atom
r²SCAN+rVV10 gap: 2.025 eV
r²SCAN+rVV10 direct gap: 2.039 eV
gap in the hybrid: 3.794 eV
mean inverse hole mass: 0.11 per electron mass
mean inverse electron mass: 0.40 per electron mass

Polymorph S4, which is taken as one ordered structure:
volume: 25.24 Å³/atom
r²SCAN+rVV10 gap: 1.532 eV
r²SCAN+rVV10 direct gap: 1.535 eV
gap in the hybrid: 3.253 eV
mean inverse hole mass: 0.14 per electron mass
mean inverse electron mass: 0.37 per electron mass

Polymorph F1, from its one ordering with a weight in DFT, F1-1:
volume: 25.47 Å³/atom
r²SCAN+rVV10 gap: 1.833 eV
r²SCAN+rVV10 direct gap: 1.892 eV
gap in the hybrid: 3.571 eV
mean inverse hole mass: 0.38 per electron mass
mean inverse electron mass: 0.22 per electron mass

Polymorph S3, which is taken as one ordered structure:
volume: 25.73 Å³/atom
r²SCAN+rVV10 gap: 1.706 eV
r²SCAN+rVV10 direct gap: 1.711 eV
gap in the hybrid: 3.408 eV
mean inverse hole mass: 0.37 per electron mass
mean inverse electron mass: 0.49 per electron mass

Polymorph S7, which is taken as one ordered structure:
volume: 25.05 Å³/atom
r²SCAN+rVV10 gap: 1.918 eV
r²SCAN+rVV10 direct gap: 1.918 eV
gap in the hybrid: 3.664 eV
mean inverse hole mass: 0.17 per electron mass
mean inverse electron mass: 0.52 per electron mass

Polymorph S44, which is taken as one ordered structure:
volume: 25.64 Å³/atom
r²SCAN+rVV10 gap: 1.397 eV
r²SCAN+rVV10 direct gap: 1.409 eV
gap in the hybrid: 3.105 eV
mean inverse hole mass: 0.28 per electron mass
mean inverse electron mass: 0.36 per electron mass

Polymorph S20, which is taken as one ordered structure:
volume: 25.55 Å³/atom
r²SCAN+rVV10 gap: 1.744 eV
r²SCAN+rVV10 direct gap: 1.744 eV
gap in the hybrid: 3.515 eV
mean inverse hole mass: 0.06 per electron mass
mean inverse electron mass: 0.14 per electron mass

Polymorph S68, which is taken as one ordered structure:
volume: 25.70 Å³/atom
r²SCAN+rVV10 gap: 1.396 eV
r²SCAN+rVV10 direct gap: 1.397 eV
gap in the hybrid: 3.102 eV
mean inverse hole mass: 0.58 per electron mass
mean inverse electron mass: 0.34 per electron mass

Polymorph S46, which is taken as one ordered structure:
volume: 25.94 Å³/atom
r²SCAN+rVV10 gap: 1.591 eV
r²SCAN+rVV10 direct gap: 1.599 eV
gap in the hybrid: 3.317 eV
mean inverse hole mass: 0.12 per electron mass
mean inverse electron mass: 0.28 per electron mass

Polymorph S1468, which is taken as one ordered structure:
volume: 26.07 Å³/atom
r²SCAN+rVV10 gap: 1.948 eV
r²SCAN+rVV10 direct gap: 1.956 eV
gap in the hybrid: 3.594 eV
mean inverse hole mass: 0.56 per electron mass
mean inverse electron mass: 0.09 per electron mass

The mean density of states of polymorph F1 at 300 K, per eV and atom, every 0.2 eV from -8 eV, with each ordering's valence top or Fermi level at 0:
0.00 0.00 0.17 0.13 0.02 0.24 0.06 0.22 1.05 0.99 0.77 0.27 0.16 0.40 0.70 0.82 0.66 0.43 0.61 0.60 0.38 0.37 0.30 0.29 0.25 0.27 0.49 0.53 0.75 0.63 0.86 1.12 1.09 0.51 0.52 0.47 0.36 0.58 0.36 0.16 0.17 0.01 0.00 0.00 0.00 0.00 0.00 0.00 0.00 0.19 0.48 0.43 0.31 0.35 0.18 0.35 0.42 0.42 0.44 0.72 0.82 1.00 0.43 0.05 0.24 0.04 0.00 0.01 0.23 0.56 0.21 0.14 0.15 0.24 0.23 0.31 0.38 0.44 0.47 0.53

The mean density of states of polymorph F1 at 900 K, per eV and atom, every 0.2 eV from -8 eV, with each ordering's valence top or Fermi level at 0:
0.00 0.00 0.17 0.13 0.02 0.24 0.06 0.22 1.05 0.99 0.77 0.27 0.16 0.40 0.70 0.82 0.66 0.43 0.61 0.60 0.38 0.37 0.30 0.29 0.25 0.27 0.49 0.53 0.75 0.63 0.86 1.12 1.09 0.51 0.52 0.47 0.36 0.58 0.36 0.16 0.17 0.01 0.00 0.00 0.00 0.00 0.00 0.00 0.00 0.19 0.48 0.43 0.31 0.35 0.18 0.35 0.42 0.42 0.44 0.72 0.82 1.00 0.43 0.05 0.24 0.04 0.00 0.01 0.23 0.56 0.21 0.14 0.15 0.24 0.23 0.31 0.38 0.44 0.47 0.53

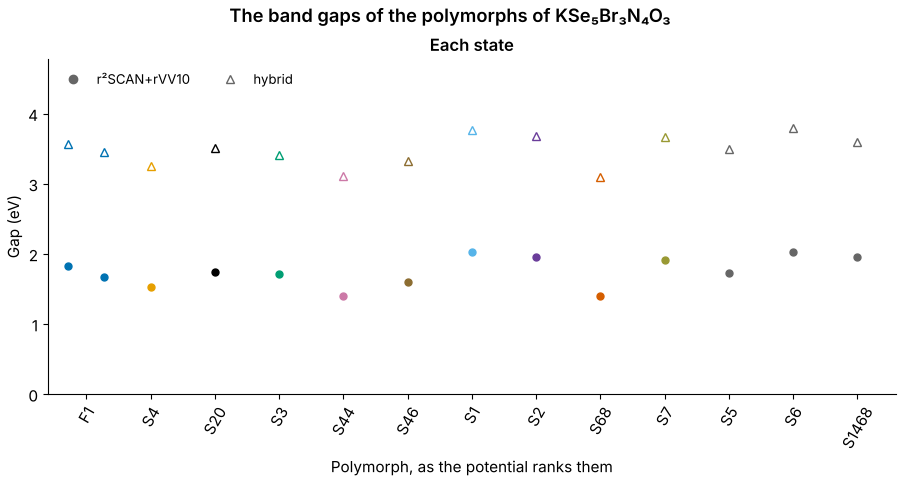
The gaps of each polymorph's states that have DFT, with the hybrid's as triangles; in r²SCAN+rVV10 F1 has 1.67 to 1.83 eV, counting the cell that began quasirandom.

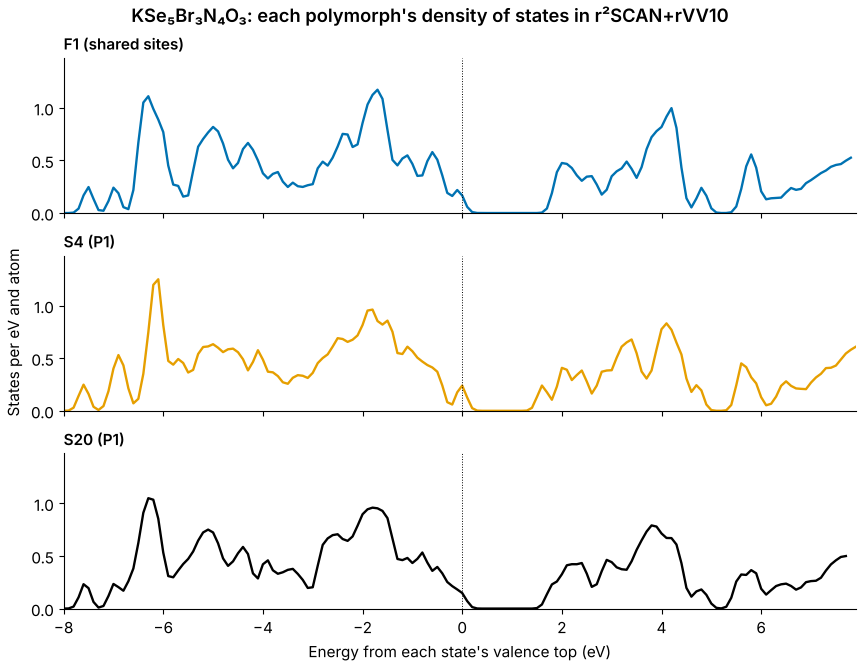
The density of states of F1, S4 and S20, the lowest 3 polymorphs in the potential at 300 K that have DFT. Each state's valence top is put at 0, and each is smeared by 0.1 eV.

A check of the free energies shifted by VASP (r2SCAN+rVV10), at 300 K, printed by the script:
 polymorph     used  corrected (meV/atom above the products)
       S44    +82.0      +82.0
        F1    +82.7      +82.7
       S68    +82.7      +82.7
       S20    +85.0      +83.3
Some states were relaxed again in the potential before DFT. The other outputs measure DFT's shift from that energy but add it to the search's. The corrected column takes the search's energy for both. The verdict on splitting is the same.
Where the potential's energy fell in that second relaxation, an atom had moved by 0.5 Å or more, into another structure. The corrected values then pair that structure's energy in DFT with the earlier one's vibrations, so neither column is clearly the better, and their difference is best read as an error bar.
